# The melt: density, structure, diffusion and viscosity: CeTm3Ga2, polymorph F1

CeTm3Ga2 is treated as an alloy, with no charges.

Classical molecular dynamics of the melt in a learned interatomic potential, with diffusion from mean squared displacements and viscosity from the Green–Kubo relation. A melt has no memory of a polymorph, so this holds for the composition. The box holds 288 atoms for 82 ps, so the melt cannot part into two liquids or lose a gas as a real one might, and diffusion in so small a box is somewhat too slow. The nuclei are classical, and the potential has no explicit electrons.

A box of 288 atoms was melted at 2348 K and drawn out into a cube. Copies were run at 1.05, 1.2 and 1.35 times 1560 K, from which a slab of polymorph F1 showed signs of melting beside its melt in the runs on the crystal. The melting point may lie well below that. Each settled for 12 ps and was measured for 20 ps at zero pressure, and then ran for 50 ps at its mean volume with a weak thermostat. The time step was 3 fs.

A run is left out if it swelled to over 2.5 times the volume of the crystal at rest, as when something boils off, or if its volume drifted steadily by over 6% from the first three tenths of the measured stretch to the last three. So is any run hotter than one that swelled.

| T (K) | Volume over the crystal's | Drift (%) | Kept |
| --- | --- | --- | --- |
| 1640 | 1.13 ± 0.01 | 1.2 | yes |
| 1870 | 1.15 ± 0.01 | 0.2 | yes |
| 2110 | 1.17 ± 0.01 | 0.6 | yes |

## Density and heat capacity

The enthalpy is measured from the crystal at rest, whose volume is 24.61 Å³ per atom. Errors are from five blocks, and are doubled, since a melt's blocks are correlated. The density is 1.66054 × 131.061/V, where 131.061 is the mean atomic mass.

| T set (K) | T found (K) | Enthalpy (meV/atom) | V (Å³/atom) | Density (g/cm³) |
| --- | --- | --- | --- | --- |
| 1640 | 1633 | 612.6 ± 6.0 | 27.78 ± 0.16 | 7.834 ± 0.046 |
| 1870 | 1853 | 695.2 ± 9.1 | 28.23 ± 0.05 | 7.710 ± 0.014 |
| 2110 | 2132 | 800.4 ± 16.8 | 28.77 ± 0.15 | 7.564 ± 0.039 |

A melt that is still settling, or boiling, shows a drift. These are successive tenths of each measured stretch, as the enthalpy and V.

| Tenth | 1640 K | 1870 K | 2110 K |
| --- | --- | --- | --- |
| 1 | 599.5, 27.67 | 706.6, 28.21 | 802.5, 28.64 |
| 2 | 615.9, 27.64 | 708.6, 28.30 | 810.1, 29.08 |
| 3 | 615.7, 27.70 | 693.0, 28.09 | 799.6, 28.60 |
| 4 | 615.3, 27.64 | 669.3, 28.19 | 764.5, 28.51 |
| 5 | 617.9, 27.74 | 698.6, 28.23 | 757.4, 28.54 |
| 6 | 597.1, 27.61 | 687.6, 28.24 | 801.3, 28.74 |
| 7 | 602.6, 27.78 | 685.6, 28.27 | 797.4, 28.80 |
| 8 | 616.0, 27.84 | 698.9, 28.31 | 828.8, 28.91 |
| 9 | 633.5, 28.08 | 706.6, 28.19 | 827.9, 29.09 |
| 10 | 613.0, 28.10 | 697.5, 28.23 | 815.0, 28.80 |

A straight line's slope is Σ (T − T̄) y / Σ (T − T̄)², with the temperatures found, and its error is from the points' errors or their scatter, whichever is larger. With y = ln V the expansion is 8.77/125081 = 70 ± 15 × 10⁻⁶/K, and with y the enthalpy the heat capacity is 47076/125081 = 0.3764 meV/K per atom, or 4.37 ± 0.43 k.

## Structure

g(r) is the density of one element's atoms at a distance r from another's, over their mean density. It was gathered in steps of 0.05 Å, and is printed in steps of 0.1 Å from the first that isn't empty.

At 1640 K:

| r (Å) | Ga–Ga | Ga–Ce | Ga–Tm | Ce–Ce | Ce–Tm | Tm–Tm |
| --- | --- | --- | --- | --- | --- | --- |
| 2.15 | 0.03 | 0 | 0 | 0 | 0 | 0 |
| 2.25 | 0.12 | 0 | 0 | 0 | 0 | 0 |
| 2.35 | 0.38 | 0 | 0.01 | 0 | 0 | 0 |
| 2.45 | 0.70 | 0 | 0.07 | 0.03 | 0 | 0 |
| 2.55 | 0.98 | 0.06 | 0.41 | 0.09 | 0.01 | 0 |
| 2.65 | 1.16 | 0.30 | 1.23 | 0.32 | 0.04 | 0.02 |
| 2.75 | 1.03 | 0.79 | 2.46 | 0.59 | 0.13 | 0.08 |
| 2.85 | 0.95 | 1.81 | 3.27 | 0.84 | 0.29 | 0.21 |
| 2.95 | 0.88 | 2.62 | 3.54 | 0.85 | 0.50 | 0.47 |
| 3.05 | 0.66 | 3.11 | 3.48 | 1.00 | 0.79 | 0.95 |
| 3.15 | 0.59 | 3.25 | 2.96 | 1.13 | 1.23 | 1.48 |
| 3.25 | 0.58 | 2.94 | 2.37 | 1.33 | 1.69 | 1.94 |
| 3.35 | 0.51 | 2.51 | 1.86 | 1.46 | 1.98 | 2.29 |
| 3.45 | 0.51 | 2.00 | 1.42 | 1.61 | 2.22 | 2.40 |
| 3.55 | 0.49 | 1.64 | 1.08 | 1.66 | 2.26 | 2.30 |
| 3.65 | 0.53 | 1.26 | 0.88 | 1.67 | 2.11 | 2.09 |
| 3.75 | 0.59 | 0.99 | 0.71 | 1.46 | 1.94 | 1.79 |
| 3.85 | 0.62 | 0.81 | 0.59 | 1.45 | 1.74 | 1.51 |
| 3.95 | 0.71 | 0.68 | 0.50 | 1.34 | 1.50 | 1.29 |
| 4.05 | 0.73 | 0.60 | 0.44 | 1.25 | 1.31 | 1.08 |
| 4.15 | 0.86 | 0.49 | 0.40 | 1.03 | 1.05 | 0.94 |
| 4.25 | 0.93 | 0.48 | 0.41 | 0.88 | 0.95 | 0.80 |
| 4.35 | 1.01 | 0.47 | 0.39 | 0.80 | 0.82 | 0.70 |
| 4.45 | 1.15 | 0.50 | 0.42 | 0.78 | 0.74 | 0.64 |
| 4.55 | 1.22 | 0.48 | 0.46 | 0.76 | 0.68 | 0.59 |
| 4.65 | 1.25 | 0.49 | 0.51 | 0.64 | 0.66 | 0.56 |
| 4.75 | 1.31 | 0.59 | 0.60 | 0.58 | 0.61 | 0.56 |
| 4.85 | 1.25 | 0.62 | 0.68 | 0.57 | 0.60 | 0.57 |
| 4.95 | 1.26 | 0.72 | 0.74 | 0.64 | 0.60 | 0.60 |
| 5.05 | 1.28 | 0.81 | 0.87 | 0.61 | 0.64 | 0.66 |
| 5.15 | 1.27 | 0.89 | 0.93 | 0.59 | 0.67 | 0.72 |
| 5.25 | 1.24 | 0.97 | 1.03 | 0.60 | 0.74 | 0.82 |
| 5.35 | 1.26 | 1.06 | 1.09 | 0.67 | 0.83 | 0.91 |
| 5.45 | 1.21 | 1.12 | 1.14 | 0.76 | 0.91 | 0.99 |
| 5.55 | 1.20 | 1.19 | 1.18 | 0.86 | 0.99 | 1.10 |
| 5.65 | 1.20 | 1.18 | 1.21 | 0.93 | 1.09 | 1.16 |
| 5.75 | 1.20 | 1.19 | 1.21 | 1.05 | 1.16 | 1.21 |
| 5.85 | 1.18 | 1.24 | 1.22 | 1.12 | 1.21 | 1.20 |
| 5.95 | 1.17 | 1.25 | 1.24 | 1.17 | 1.23 | 1.22 |

At 1870 K:

| r (Å) | Ga–Ga | Ga–Ce | Ga–Tm | Ce–Ce | Ce–Tm | Tm–Tm |
| --- | --- | --- | --- | --- | --- | --- |
| 2.15 | 0.04 | 0 | 0 | 0 | 0 | 0 |
| 2.25 | 0.18 | 0 | 0 | 0 | 0 | 0 |
| 2.35 | 0.44 | 0 | 0.01 | 0 | 0 | 0 |
| 2.45 | 0.79 | 0.01 | 0.11 | 0.01 | 0 | 0 |
| 2.55 | 1.15 | 0.10 | 0.51 | 0.15 | 0.03 | 0.01 |
| 2.65 | 1.22 | 0.34 | 1.33 | 0.28 | 0.08 | 0.03 |
| 2.75 | 1.12 | 0.97 | 2.34 | 0.73 | 0.15 | 0.11 |
| 2.85 | 1.03 | 1.80 | 3.13 | 0.79 | 0.33 | 0.26 |
| 2.95 | 0.94 | 2.55 | 3.42 | 1.03 | 0.62 | 0.56 |
| 3.05 | 0.73 | 2.88 | 3.24 | 1.15 | 0.93 | 0.98 |
| 3.15 | 0.70 | 2.98 | 2.75 | 1.38 | 1.31 | 1.47 |
| 3.25 | 0.61 | 2.82 | 2.26 | 1.37 | 1.63 | 1.87 |
| 3.35 | 0.60 | 2.33 | 1.81 | 1.64 | 1.85 | 2.20 |
| 3.45 | 0.57 | 1.94 | 1.45 | 1.60 | 2.07 | 2.33 |
| 3.55 | 0.55 | 1.57 | 1.14 | 1.65 | 2.06 | 2.19 |
| 3.65 | 0.56 | 1.29 | 0.89 | 1.64 | 1.96 | 2.03 |
| 3.75 | 0.59 | 1.05 | 0.74 | 1.59 | 1.85 | 1.81 |
| 3.85 | 0.64 | 0.83 | 0.64 | 1.36 | 1.65 | 1.51 |
| 3.95 | 0.70 | 0.75 | 0.55 | 1.23 | 1.49 | 1.29 |
| 4.05 | 0.83 | 0.67 | 0.51 | 1.17 | 1.25 | 1.13 |
| 4.15 | 0.82 | 0.54 | 0.44 | 1.05 | 1.07 | 0.98 |
| 4.25 | 0.91 | 0.54 | 0.46 | 0.91 | 1.00 | 0.84 |
| 4.35 | 1.00 | 0.48 | 0.46 | 0.82 | 0.86 | 0.75 |
| 4.45 | 1.10 | 0.49 | 0.47 | 0.76 | 0.77 | 0.67 |
| 4.55 | 1.12 | 0.50 | 0.50 | 0.76 | 0.71 | 0.63 |
| 4.65 | 1.20 | 0.55 | 0.56 | 0.70 | 0.69 | 0.62 |
| 4.75 | 1.21 | 0.63 | 0.60 | 0.65 | 0.65 | 0.58 |
| 4.85 | 1.24 | 0.64 | 0.68 | 0.60 | 0.62 | 0.59 |
| 4.95 | 1.24 | 0.71 | 0.79 | 0.60 | 0.69 | 0.65 |
| 5.05 | 1.24 | 0.78 | 0.85 | 0.60 | 0.70 | 0.69 |
| 5.15 | 1.28 | 0.88 | 0.93 | 0.64 | 0.71 | 0.71 |
| 5.25 | 1.26 | 0.95 | 1.02 | 0.69 | 0.77 | 0.82 |
| 5.35 | 1.24 | 1.07 | 1.05 | 0.72 | 0.84 | 0.89 |
| 5.45 | 1.22 | 1.09 | 1.12 | 0.79 | 0.91 | 0.98 |
| 5.55 | 1.24 | 1.12 | 1.15 | 0.88 | 1.00 | 1.02 |
| 5.65 | 1.23 | 1.15 | 1.18 | 0.97 | 1.08 | 1.10 |
| 5.75 | 1.20 | 1.22 | 1.19 | 1.05 | 1.13 | 1.15 |
| 5.85 | 1.16 | 1.21 | 1.22 | 1.03 | 1.20 | 1.17 |
| 5.95 | 1.13 | 1.18 | 1.20 | 1.09 | 1.23 | 1.17 |

At 2110 K:

| r (Å) | Ga–Ga | Ga–Ce | Ga–Tm | Ce–Ce | Ce–Tm | Tm–Tm |
| --- | --- | --- | --- | --- | --- | --- |
| 2.05 | 0.01 | 0 | 0 | 0 | 0 | 0 |
| 2.15 | 0.05 | 0 | 0 | 0 | 0 | 0 |
| 2.25 | 0.23 | 0 | 0.01 | 0 | 0 | 0 |
| 2.35 | 0.49 | 0 | 0.04 | 0 | 0 | 0 |
| 2.45 | 0.85 | 0.02 | 0.16 | 0.05 | 0 | 0 |
| 2.55 | 1.12 | 0.13 | 0.59 | 0.15 | 0.03 | 0.02 |
| 2.65 | 1.20 | 0.44 | 1.36 | 0.37 | 0.09 | 0.05 |
| 2.75 | 1.13 | 1.03 | 2.30 | 0.58 | 0.20 | 0.14 |
| 2.85 | 1.03 | 1.84 | 3.02 | 0.83 | 0.44 | 0.33 |
| 2.95 | 0.91 | 2.42 | 3.24 | 0.96 | 0.62 | 0.60 |
| 3.05 | 0.78 | 2.91 | 3.01 | 1.20 | 0.95 | 1.07 |
| 3.15 | 0.74 | 2.79 | 2.62 | 1.25 | 1.21 | 1.53 |
| 3.25 | 0.70 | 2.65 | 2.26 | 1.17 | 1.63 | 1.85 |
| 3.35 | 0.61 | 2.19 | 1.77 | 1.48 | 1.86 | 2.06 |
| 3.45 | 0.62 | 1.88 | 1.46 | 1.57 | 1.98 | 2.15 |
| 3.55 | 0.56 | 1.60 | 1.18 | 1.68 | 1.97 | 2.10 |
| 3.65 | 0.61 | 1.22 | 0.98 | 1.54 | 1.90 | 1.91 |
| 3.75 | 0.64 | 1.08 | 0.81 | 1.58 | 1.80 | 1.72 |
| 3.85 | 0.65 | 0.86 | 0.70 | 1.46 | 1.59 | 1.53 |
| 3.95 | 0.67 | 0.72 | 0.62 | 1.40 | 1.41 | 1.29 |
| 4.05 | 0.76 | 0.69 | 0.55 | 1.22 | 1.28 | 1.15 |
| 4.15 | 0.79 | 0.61 | 0.52 | 1.15 | 1.13 | 0.97 |
| 4.25 | 0.85 | 0.62 | 0.51 | 1.11 | 0.99 | 0.90 |
| 4.35 | 0.91 | 0.56 | 0.50 | 0.87 | 0.90 | 0.78 |
| 4.45 | 1.04 | 0.52 | 0.52 | 0.86 | 0.82 | 0.71 |
| 4.55 | 1.07 | 0.54 | 0.54 | 0.83 | 0.73 | 0.68 |
| 4.65 | 1.12 | 0.56 | 0.60 | 0.75 | 0.73 | 0.66 |
| 4.75 | 1.18 | 0.58 | 0.65 | 0.74 | 0.66 | 0.63 |
| 4.85 | 1.17 | 0.67 | 0.70 | 0.71 | 0.66 | 0.64 |
| 4.95 | 1.20 | 0.73 | 0.77 | 0.65 | 0.67 | 0.66 |
| 5.05 | 1.25 | 0.82 | 0.85 | 0.69 | 0.68 | 0.70 |
| 5.15 | 1.21 | 0.85 | 0.92 | 0.72 | 0.71 | 0.75 |
| 5.25 | 1.25 | 0.94 | 1.01 | 0.75 | 0.78 | 0.82 |
| 5.35 | 1.26 | 1.01 | 1.05 | 0.83 | 0.85 | 0.90 |
| 5.45 | 1.25 | 1.06 | 1.10 | 0.80 | 0.90 | 0.98 |
| 5.55 | 1.19 | 1.10 | 1.14 | 0.84 | 0.93 | 1.03 |
| 5.65 | 1.21 | 1.14 | 1.19 | 0.98 | 1.01 | 1.07 |
| 5.75 | 1.15 | 1.15 | 1.18 | 1.02 | 1.07 | 1.09 |
| 5.85 | 1.18 | 1.18 | 1.21 | 1.11 | 1.12 | 1.15 |
| 5.95 | 1.11 | 1.18 | 1.21 | 1.16 | 1.14 | 1.16 |

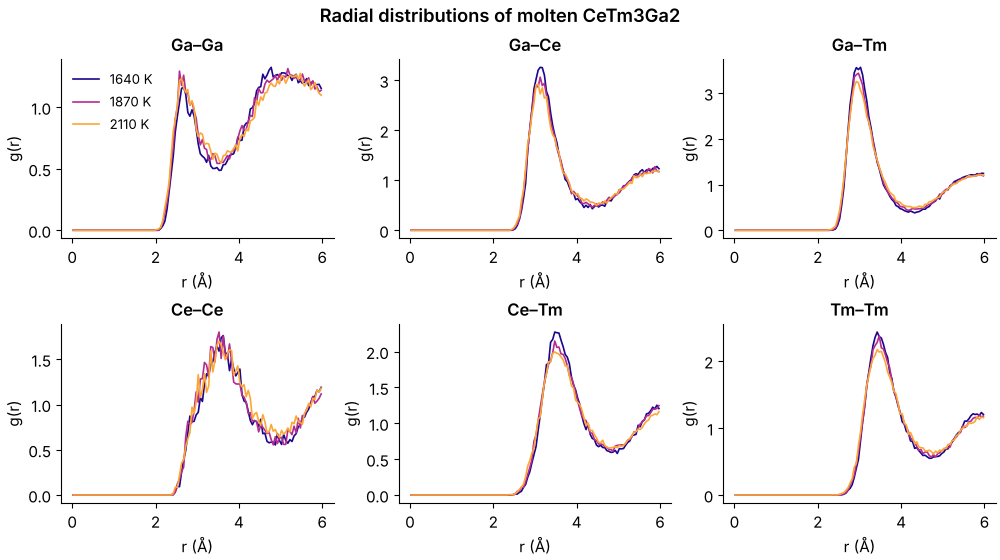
The radial distribution of each pair of elements in molten CeTm3Ga2, at 1640, 1870 and 2110 K.

The number of neighbours is the integral of 4πr²ρ g(r) out to the minimum after the first peak, on the finer steps. A peak under 0.8 doesn't count, and a pair is left out unless g(r), smoothed, then falls to under 1 and under 0.6 of the peak within the range gathered.

| T (K) | Pair | Peak (Å) | Height | Minimum (Å) | Of the second round the first | Of the first round the second |
| --- | --- | --- | --- | --- | --- | --- |
| 1640 | Ga–Ga | 2.68 | 1.2 | 3.55 | 1.17 | 1.17 |
| 1870 | Ga–Ga | 2.58 | 1.3 | 3.60 | 1.34 | 1.34 |
| 2110 | Ga–Ga | 2.62 | 1.2 | 3.60 | 1.36 | 1.36 |
| 1640 | Ga–Ce | 3.12 | 3.3 | 4.40 | 2.26 | 4.52 |
| 1870 | Ga–Ce | 3.12 | 3.1 | 4.45 | 2.24 | 4.48 |
| 2110 | Ga–Ce | 3.08 | 2.9 | 4.50 | 2.24 | 4.47 |
| 1640 | Ga–Tm | 3.03 | 3.6 | 4.35 | 6.54 | 4.36 |
| 1870 | Ga–Tm | 2.98 | 3.4 | 4.25 | 6.23 | 4.15 |
| 2110 | Ga–Tm | 2.93 | 3.3 | 4.35 | 6.36 | 4.24 |
| 1640 | Ce–Ce | 3.62 | 1.8 | 4.80 | 2.45 | 2.45 |
| 1870 | Ce–Ce | 3.53 | 1.8 | 5.05 | 2.75 | 2.75 |
| 2110 | Ce–Ce | 3.53 | 1.7 | 5.00 | 2.75 | 2.75 |
| 1640 | Ce–Tm | 3.48 | 2.3 | 4.90 | 8.37 | 2.79 |
| 1870 | Ce–Tm | 3.48 | 2.1 | 4.85 | 8.02 | 2.67 |
| 2110 | Ce–Tm | 3.48 | 2.0 | 4.85 | 7.86 | 2.62 |
| 1640 | Tm–Tm | 3.43 | 2.4 | 4.75 | 7.56 | 7.56 |
| 1870 | Tm–Tm | 3.48 | 2.4 | 4.80 | 7.66 | 7.66 |
| 2110 | Tm–Tm | 3.43 | 2.2 | 4.80 | 7.54 | 7.54 |

## Diffusion

The mean squared displacement of Ga, in Å²:

| Time (ps) | 1640 K | 1870 K | 2110 K |
| --- | --- | --- | --- |
| 0.1 | 0.37 | 0.42 | 0.49 |
| 0.2 | 0.63 | 0.76 | 0.93 |
| 0.3 | 0.84 | 1.04 | 1.29 |
| 0.4 | 1.04 | 1.32 | 1.66 |
| 0.7 | 1.49 | 2.02 | 2.63 |
| 1.2 | 2.18 | 3.14 | 4.15 |
| 1.9 | 3.13 | 4.67 | 6.14 |
| 3.1 | 4.76 | 7.24 | 9.47 |
| 5.0 | 7.28 | 11.22 | 14.60 |
| 7.5 | 10.51 | 16.73 | 21.49 |
| 10.0 | 13.48 | 21.83 | 28.33 |
| 12.5 | 16.48 | 26.88 | 35.17 |
| 15.0 | 19.92 | 32.44 | 42.36 |
| 17.5 | 22.93 | 37.46 | 49.47 |
| 20.0 | 26.15 | 42.71 | 57.03 |

The mean squared displacement of Ce, in Å²:

| Time (ps) | 1640 K | 1870 K | 2110 K |
| --- | --- | --- | --- |
| 0.1 | 0.23 | 0.26 | 0.30 |
| 0.2 | 0.59 | 0.69 | 0.81 |
| 0.3 | 0.80 | 0.96 | 1.17 |
| 0.4 | 0.92 | 1.14 | 1.43 |
| 0.7 | 1.31 | 1.71 | 2.26 |
| 1.2 | 1.88 | 2.61 | 3.60 |
| 1.9 | 2.68 | 3.84 | 5.40 |
| 3.1 | 4.03 | 5.94 | 8.44 |
| 5.0 | 6.15 | 9.21 | 13.10 |
| 7.5 | 9.01 | 13.56 | 19.09 |
| 10.0 | 11.83 | 18.10 | 24.61 |
| 12.5 | 14.74 | 22.34 | 30.23 |
| 15.0 | 17.41 | 27.28 | 36.06 |
| 17.5 | 20.24 | 31.45 | 41.83 |
| 20.0 | 22.66 | 36.95 | 47.17 |

The mean squared displacement of Tm, in Å²:

| Time (ps) | 1640 K | 1870 K | 2110 K |
| --- | --- | --- | --- |
| 0.1 | 0.19 | 0.22 | 0.25 |
| 0.2 | 0.51 | 0.59 | 0.68 |
| 0.3 | 0.71 | 0.84 | 1.00 |
| 0.4 | 0.84 | 1.03 | 1.25 |
| 0.7 | 1.21 | 1.57 | 1.97 |
| 1.2 | 1.75 | 2.44 | 3.14 |
| 1.9 | 2.49 | 3.62 | 4.73 |
| 3.1 | 3.77 | 5.61 | 7.40 |
| 5.0 | 5.69 | 8.80 | 11.66 |
| 7.5 | 8.32 | 13.22 | 17.39 |
| 10.0 | 10.72 | 17.48 | 23.03 |
| 12.5 | 13.14 | 21.69 | 28.49 |
| 15.0 | 15.41 | 26.10 | 34.19 |
| 17.5 | 17.77 | 30.30 | 39.35 |
| 20.0 | 19.71 | 34.45 | 44.37 |

D is a sixth of the slope between a tenth and four tenths of the run, with an error from resampling the atoms. The table has it in 10⁻⁵ cm²/s, which is a tenth of an Å²/ps.

| Element | 1640 K | 1870 K | 2110 K |
| --- | --- | --- | --- |
| Ga | 2.09 ± 0.12 | 3.48 ± 0.23 | 4.68 ± 0.28 |
| Ce | 1.84 ± 0.14 | 3.04 ± 0.30 | 3.78 ± 0.43 |
| Tm | 1.56 ± 0.09 | 2.84 ± 0.14 | 3.64 ± 0.18 |

## Viscosity

The viscosity is V/kT times the integral of a shear stress's correlation with itself. Five independent shear stresses were followed, each in two halves of the run, and the error is the standard error of those ten. The table has the integral in mPa s against its upper limit.

| Limit (ps) | 1640 K | 1870 K | 2110 K |
| --- | --- | --- | --- |
| 0.2 | 2.91 ± 0.22 | 2.55 ± 0.15 | 2.22 ± 0.10 |
| 0.4 | 4.01 ± 0.42 | 3.29 ± 0.25 | 2.82 ± 0.15 |
| 0.6 | 4.79 ± 0.58 | 3.64 ± 0.31 | 3.17 ± 0.21 |
| 0.8 | 5.29 ± 0.72 | 3.77 ± 0.41 | 3.30 ± 0.28 |
| 1.0 | 5.69 ± 0.83 | 3.75 ± 0.53 | 3.41 ± 0.34 |
| 1.2 | 5.97 ± 0.94 | 3.82 ± 0.63 | 3.44 ± 0.39 |
| 1.4 | 6.19 ± 1.05 | 3.98 ± 0.71 | 3.50 ± 0.43 |
| 1.6 | 6.37 ± 1.17 | 4.10 ± 0.79 | 3.59 ± 0.46 |
| 1.8 | 6.60 ± 1.31 | 4.30 ± 0.86 | 3.63 ± 0.49 |
| 2.0 | 6.76 ± 1.44 | 4.45 ± 0.93 | 3.68 ± 0.49 |
| 2.2 | 6.89 ± 1.55 | 4.56 ± 0.99 | 3.69 ± 0.49 |
| 2.4 | 6.93 ± 1.68 | 4.60 ± 1.04 | 3.64 ± 0.50 |
| 2.6 | 6.99 ± 1.81 | 4.63 ± 1.07 | 3.60 ± 0.53 |
| 2.8 | 7.03 ± 1.96 | 4.71 ± 1.08 | 3.59 ± 0.57 |
| 3.0 | 7.16 ± 2.08 | 4.90 ± 1.07 | 3.46 ± 0.65 |
| 3.2 | 7.25 ± 2.14 | 5.01 ± 1.09 | 3.20 ± 0.71 |
| 3.4 | 7.30 ± 2.21 | 5.04 ± 1.16 | 2.99 ± 0.76 |
| 3.6 | 7.29 ± 2.33 | 4.76 ± 1.27 | 2.92 ± 0.82 |
| 3.8 | 7.08 ± 2.41 | 4.59 ± 1.34 | 2.88 ± 0.82 |
| 4.0 | 6.89 ± 2.46 | 4.61 ± 1.38 | 2.78 ± 0.81 |

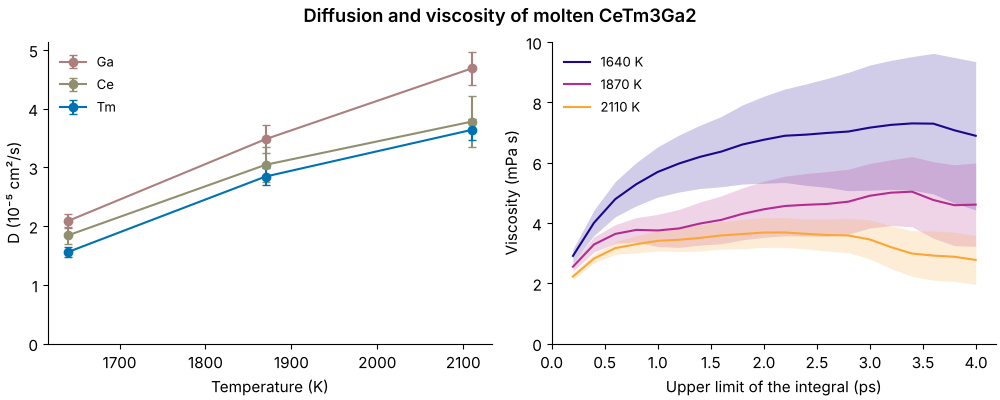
Each element's diffusion coefficient in molten CeTm3Ga2 against temperature (left), and the Green–Kubo integral of its shear stress with its standard error (right). Its noise grows with the limit, so a viscosity is read from the first stretch that rises by under 15%, if there is one, and leaves out any later drift.

Noise grows with the limit, so the value taken is the mean over the first stretch, from 0.6, 1, 1.4 or 2 ps to twice that, in which the integral rises by under 15%. Half that stretch's change is added to its error in quadrature. Failing such a stretch the last is used, and gives only a lower limit if the rise is larger than the error. At 1640 K it is 6.72 ± 1.55 mPa s, from 1.4 to 2.8 ps. At 1870 K it is 3.75 ± 0.48 mPa s, from 0.6 to 1.2 ps. At 2110 K it is 3.33 ± 0.34 mPa s, from 0.6 to 1.2 ps.

In the runs of the melt the potential warned, for 1% of the configurations, that two atoms were unusually close.
